# Fermi surface and conduction: K6Rb6Tl6Hg7Au7F32, polymorph F1

The bands are VASP's, in r²SCAN, with a Hubbard U where the polymorph has one.

The nominal charges in K6Rb6Tl6Hg7Au7F32 are K +1, Rb +1, Tl +1, Hg +1, Au +1 and F -1.

## Fermi surface and conduction of K6Rb6Tl6Hg7Au7F32 (F1)

The values are those of state F1-27, which stands for 94% of the polymorph at 300 K. The other orderings are left out.

The cell, in Å, is the one relaxed in r²SCAN+rVV10, with 64 atoms. Tensors are in its Cartesian frame.

```
    6.9134     0.0010    -0.0028
    0.8841    11.1707     0.0137
    2.9203     5.2241    15.5829
```

The density was found in r²SCAN without spin polarisation or U, in VASP, with plane waves to 500 eV on a 5×3×2 mesh. The density didn't settle in a first try, of 12 steps, which the time below includes. The levels were then calculated on an 8×4×4 mesh, at 68 distinct points, and BoltzTraP2's Fourier series carried them to a 75×45×33 one. All that took 18044 s on 60 CPUs (Intel Xeon). These are the levels of the 4 bands that come nearest to the Fermi level, in eV from VASP's value of it, at the 68 points where one is nearest.

| k | Band 346 | Band 347 | Band 348 | Band 349 |
| --- | --- | --- | --- | --- |
| (0.25, 0, 0.25) | −0.742 | −0.416 | −0.016 | 1.124 |
| (0.25, 0, 0.5) | −0.741 | −0.416 | −0.016 | 1.124 |
| (0.25, 0, 0) | −0.741 | −0.416 | −0.017 | 1.127 |
| (−0.25, 0, 0.25) | −0.741 | −0.416 | −0.017 | 1.128 |
| (0.25, −0.25, 0.25) | −0.790 | −0.401 | −0.019 | 1.122 |
| (−0.25, 0.25, 0) | −0.790 | −0.401 | −0.020 | 1.125 |
| (−0.25, 0.25, 0.25) | −0.790 | −0.401 | −0.020 | 1.124 |
| (−0.25, 0.25, 0.5) | −0.790 | −0.402 | −0.020 | 1.122 |
| (0.25, 0.25, 0) | −0.654 | −0.415 | −0.033 | 1.108 |
| (0.25, 0.25, 0.25) | −0.654 | −0.415 | −0.033 | 1.103 |
| (−0.25, −0.25, 0.25) | −0.654 | −0.415 | −0.033 | 1.108 |
| (0.25, 0.25, 0.5) | −0.654 | −0.415 | −0.033 | 1.103 |
| (0.25, 0.5, 0) | −0.684 | −0.391 | −0.044 | 1.108 |
| (0.25, 0.5, 0.25) | −0.684 | −0.392 | −0.044 | 1.104 |
| (−0.25, 0.5, 0.25) | −0.684 | −0.391 | −0.045 | 1.107 |
| (0.25, 0.5, 0.5) | −0.685 | −0.392 | −0.045 | 1.103 |
| (0.375, 0.5, 0) | −0.738 | −0.567 | −0.116 | 1.482 |
| (0.375, 0.5, 0.25) | −0.738 | −0.568 | −0.116 | 1.478 |
| (−0.375, 0.5, 0.25) | −0.738 | −0.568 | −0.116 | 1.474 |
| (0.375, 0.5, 0.5) | −0.738 | −0.569 | −0.117 | 1.470 |
| (−0.375, 0.25, 0) | −0.782 | −0.622 | −0.121 | 1.422 |
| (−0.375, 0.25, 0.25) | −0.782 | −0.623 | −0.121 | 1.416 |
| (0.375, −0.25, 0.25) | −0.783 | −0.623 | −0.121 | 1.420 |
| (−0.375, 0.25, 0.5) | −0.782 | −0.623 | −0.121 | 1.414 |
| (0.5, 0.5, 0) | −0.834 | −0.594 | −0.140 | 1.518 |
| (0.5, 0.5, 0.25) | −0.834 | −0.594 | −0.140 | 1.514 |
| (0.5, 0.5, 0.5) | −0.834 | −0.595 | −0.140 | 1.509 |
| (0.375, 0.25, 0) | −0.745 | −0.578 | −0.145 | 1.477 |
| (−0.375, −0.25, 0.25) | −0.745 | −0.579 | −0.145 | 1.471 |
| (0.375, 0.25, 0.25) | −0.745 | −0.579 | −0.146 | 1.473 |
| (0.375, 0.25, 0.5) | −0.745 | −0.579 | −0.146 | 1.466 |
| (0.375, 0, 0) | −0.779 | −0.634 | −0.149 | 1.428 |
| (0.375, 0, 0.25) | −0.779 | −0.635 | −0.149 | 1.426 |
| (−0.375, 0, 0.25) | −0.778 | −0.634 | −0.149 | 1.423 |
| (0.375, 0, 0.5) | −0.779 | −0.635 | −0.149 | 1.421 |
| (−0.125, 0.5, 0.25) | −0.632 | −0.401 | 0.164 | 0.746 |
| (0.125, 0.5, 0) | −0.631 | −0.400 | 0.165 | 0.746 |
| (0.125, 0.5, 0.25) | −0.631 | −0.401 | 0.165 | 0.743 |
| (0.125, 0.5, 0.5) | −0.632 | −0.401 | 0.165 | 0.743 |
| (0.5, 0.25, 0) | −0.869 | −0.642 | −0.168 | 1.467 |
| (0.5, 0.25, 0.25) | −0.869 | −0.643 | −0.168 | 1.462 |
| (0.5, −0.25, 0.25) | −0.869 | −0.642 | −0.168 | 1.463 |
| (0.5, 0.25, 0.5) | −0.869 | −0.643 | −0.168 | 1.458 |
| (−0.125, 0.25, 0.25) | −0.689 | −0.393 | 0.188 | 0.763 |
| (−0.125, 0.25, 0) | −0.689 | −0.392 | 0.189 | 0.762 |
| (−0.125, 0.25, 0.5) | −0.690 | −0.392 | 0.189 | 0.761 |
| (0.125, −0.25, 0.25) | −0.690 | −0.392 | 0.190 | 0.760 |
| (0.5, 0, 0) | −0.915 | −0.686 | −0.191 | 1.435 |
| (0.5, 0, 0.25) | −0.915 | −0.686 | −0.191 | 1.432 |
| (0.5, 0, 0.5) | −0.916 | −0.687 | −0.191 | 1.429 |
| (0.125, 0.25, 0) | −0.635 | −0.396 | 0.197 | 0.741 |
| (0.125, 0.25, 0.25) | −0.636 | −0.397 | 0.197 | 0.736 |
| (−0.125, −0.25, 0.25) | −0.636 | −0.395 | 0.197 | 0.743 |
| (0.125, 0.25, 0.5) | −0.637 | −0.396 | 0.197 | 0.738 |
| (0.125, 0, 0) | −0.666 | −0.400 | 0.215 | 0.757 |
| (−0.125, 0, 0.25) | −0.667 | −0.400 | 0.215 | 0.759 |
| (0.125, 0, 0.5) | −0.668 | −0.399 | 0.215 | 0.757 |
| (0.125, 0, 0.25) | −0.667 | −0.400 | 0.216 | 0.754 |
| (0, 0.5, 0.5) | −0.660 | −0.447 | 0.397 | 0.654 |
| (0, 0.5, 0.25) | −0.661 | −0.445 | 0.398 | 0.654 |
| (0, 0.5, 0) | −0.662 | −0.444 | 0.399 | 0.654 |
| (0, 0.25, 0.25) | −0.659 | −0.449 | 0.436 | 0.643 |
| (0, 0.25, 0.5) | −0.657 | −0.449 | 0.436 | 0.645 |
| (0, −0.25, 0.25) | −0.658 | −0.448 | 0.437 | 0.645 |
| (0, 0.25, 0) | −0.659 | −0.448 | 0.438 | 0.643 |
| (0, 0, 0.5) | −0.587 | −0.504 | 0.471 | 0.635 |
| (0, 0, 0.25) | −0.586 | −0.505 | 0.472 | 0.632 |
| (0, 0, 0) | −0.586 | −0.505 | 0.473 | 0.630 |

For the density VASP printed:

```
       N       E                     dE             d eps       ncg     rms          rms(c)
DAV:   1     0.153262446727E+05    0.15326E+05   -0.33042E+05 14625   0.201E+03
DAV:   2     0.215644502854E+04   -0.13170E+05   -0.12686E+05 13785   0.100E+03
DAV:   3    -0.115024158784E+04   -0.33067E+04   -0.31071E+04 23790   0.552E+02
DAV:   4    -0.172113028819E+04   -0.57089E+03   -0.54524E+03 25425   0.285E+02
DAV:   5    -0.179178916339E+04   -0.70659E+02   -0.67275E+02 26340   0.900E+01
DAV:   6    -0.180292053166E+04   -0.11131E+02   -0.10560E+02 25575   0.302E+01    0.588E+02
DAV:   7    -0.143028109506E+04    0.37264E+03   -0.19653E+02 22815   0.636E+01    0.170E+02
DAV:   8    -0.141013672211E+04    0.20144E+02   -0.59001E+01 25875   0.232E+01    0.806E+01
DAV:   9    -0.139780641548E+04    0.12330E+02   -0.28308E+01 26265   0.182E+01    0.524E+01
DAV:  10    -0.139024264134E+04    0.75638E+01   -0.10950E+01 26115   0.169E+01    0.514E+01
DAV:  11    -0.138635576367E+04    0.38869E+01   -0.70466E+00 26100   0.144E+01    0.514E+01
DAV:  12    -0.138462707743E+04    0.17287E+01   -0.68156E+00 25005   0.163E+01    0.362E+01
DAV:  13    -0.138670626432E+04   -0.20792E+01   -0.73489E+00 24855   0.187E+01    0.247E+01
DAV:  14    -0.138674192442E+04   -0.35660E-01   -0.39873E+00 22950   0.105E+01    0.483E+01
DAV:  15    -0.138523954316E+04    0.15024E+01   -0.14825E+00 24450   0.138E+01    0.379E+01
DAV:  16    -0.138512394171E+04    0.11560E+00   -0.17214E+00 25800   0.699E+00    0.225E+01
DAV:  17    -0.138510072673E+04    0.23215E-01   -0.32759E-01 25515   0.468E+00    0.215E+01
DAV:  18    -0.138494041595E+04    0.16031E+00   -0.44340E-01 25395   0.720E+00    0.241E+00
DAV:  19    -0.138496117825E+04   -0.20762E-01   -0.26850E-01 25335   0.187E+00    0.280E+00
DAV:  20    -0.138495321125E+04    0.79670E-02   -0.36967E-02 25920   0.130E+00    0.365E+00
DAV:  21    -0.138494494931E+04    0.82619E-02   -0.18344E-02 25440   0.939E-01    0.372E+00
DAV:  22    -0.138493701937E+04    0.79299E-02   -0.29064E-02 25065   0.134E+00    0.290E+00
DAV:  23    -0.138493520801E+04    0.18114E-02   -0.94686E-03 25050   0.630E-01    0.321E+00
DAV:  24    -0.138493490695E+04    0.30106E-03   -0.28537E-03 21480   0.315E-01    0.251E+00
DAV:  25    -0.138493468283E+04    0.22412E-03   -0.16276E-03 17925   0.453E-01    0.940E-01
DAV:  26    -0.138493476837E+04   -0.85544E-04   -0.13769E-03 17850   0.133E-01    0.600E-01
DAV:  27    -0.138493469644E+04    0.71932E-04   -0.21917E-04 10590   0.848E-02    0.387E-01
DAV:  28    -0.138493448049E+04    0.21595E-03   -0.16251E-04 10650   0.180E-01    0.316E-01
DAV:  29    -0.138493433846E+04    0.14204E-03   -0.31686E-04 10335   0.248E-01    0.195E-01
DAV:  30    -0.138493447689E+04   -0.13844E-03   -0.17843E-03 18630   0.142E-01    0.143E-01
DAV:  31    -0.138493444939E+04    0.27506E-04   -0.12801E-04  9165   0.634E-02    0.128E-01
DAV:  32    -0.138493445426E+04   -0.48723E-05   -0.46362E-05  8325   0.446E-02
   1 F= -.13849345E+04 E0= -.13849237E+04  d E =-.215501E-01
```

### The Fermi surface

Counting the electrons on the fine mesh at 300 K puts the Fermi level −23 meV from VASP's. The sheets are:

| Band | Share of the zone filled | States per eV and cell | Speed (10⁶ m/s) | Width (eV) |
| --- | --- | --- | --- | --- |
| 348 | 0.500 | 3.69 | 0.19 | 0.66 |

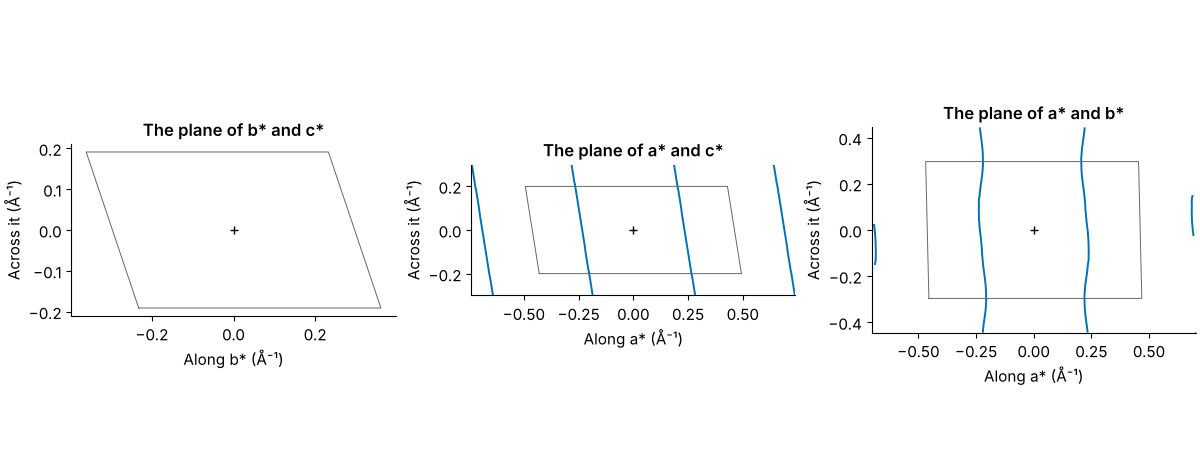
The Fermi surface of K6Rb6Tl6Hg7Au7F32 (F1), cut by three planes through Γ, which the cross marks. The grey outline is one cell of the reciprocal lattice, whose a*, b* and c* lie along the Cartesian directions (0.98, −0.08, −0.16), (0.00, 0.95, −0.32) and (0.00, 0.00, 1.00). No sheet crosses a plane that is empty.

### Conduction

With one time τ between collisions, σ/τ = e² ∑ vv (−∂f/∂E) over a unit volume. At 300 K, in 10¹⁹ S/(m s), it is:

```
    1.750     0.019    -0.001
    0.019     0.020     0.000
   -0.001     0.000     0.000
```

Each principal value gives a plasma energy ħ√(σ/τε₀). With one free path λ instead, σ/λ is the same sum with each term over its speed. In 10¹⁴ S/m² it is:

```
    0.880     0.001     0.000
    0.001     0.013     0.000
    0.000     0.000     0.000
```

1 band crosses the Fermi level, with 0.058 states per eV and atom and a root mean square speed of 0.19×10⁶ m/s. The unscreened plasma energies along the principal axes are under 0.01, 0.097 and 0.93 eV. The product of the resistivity and the free path is 340×10⁻¹⁶ Ω m², the inverse of the mean σ/λ, which is for grains side by side.

| T (K) | Fermi level (meV) | States per eV and atom | σ/τ (S/(m s)) | σ/τ on the coarser mesh | S (μV/K) | S on the coarser mesh |
| --- | --- | --- | --- | --- | --- | --- |
| 300 | −23 | 0.0577 | 5.90×10¹⁸ | 9.27×10¹⁸ | −37.5 | −26.6 |
| 600 | −9 | 0.0554 | 6.52×10¹⁸ | 9.22×10¹⁸ | −66.0 | −44.5 |
| 900 | +6 | 0.0512 | 6.98×10¹⁸ | 9.00×10¹⁸ | −71.2 | −47.9 |

### Limits

The cell has an odd number of electrons, so without spin polarisation it must come out as a metal. A doubled cell or magnetic order may open a gap, and this calculation tried neither. No band at the Fermi level is wider than 0.66 eV and its electrons are slow, so their repulsion or a distortion may localise them. The crystal conducts over twenty times better along (1.00, 0.01, 0.00) than across it. A metal so nearly one-dimensional is prone to a distortion or a spin wave that a larger cell would allow. Across that axis band transport hardly applies. Spin–orbit coupling, which is strong on Tl, Hg and Au, may split bands and reshape the sheets. A mesh twice as coarse, on the same density, changes the mean σ/τ by 57%, and a Fourier series smooths the places where bands cross. Spin–orbit coupling is left out. The time between collisions wasn't calculated, since that needs the coupling to phonons, so no resistivity is predicted. One time for all carriers often gives a metal's Seebeck coefficient the wrong sign.
